# The orderings of Ba12Zr2Ti2Si3Ge3Pb2O36 on framework F3

The nominal charges in Ba12Zr2Ti2Si3Ge3Pb2O36 are Ba +2, Zr +4, Ti +4, Si +4, Ge +4, Pb +4 and O -2. This lists ways in which its elements can be arranged on one framework, each relaxed, atoms and cell together. These energies come from a learned interatomic potential, not from DFT, and are for static structures at zero pressure.

Framework F3 was taken from state S408. In its cell of 60 atoms, Si, Ti, Ge, Zr and Pb share sites, which gives 1663200 arrangements. With the shared sites taken as alike it has space group P1, and 1 symmetry operations map the cell on itself. 876 distinct ones were relaxed. A lattice cluster expansion proposed most of them, by importance sampling, but every energy is the potential's own. In 15 the atoms left the framework as they relaxed.

The mean cell, in Å and degrees: a 10.143, b 10.251, c 10.245, α 69.5, β 79.6, γ 60.3
Its other atoms, in fractional coordinates:
Ba 0.673 0.528 0.382
Ba 0.015 0.615 0.134
Ba 0.019 0.861 0.376
Ba 0.348 0.941 0.135
Ba 0.353 0.197 0.386
Ba 0.686 0.284 0.125
Ba 0.682 0.042 0.874
Ba 0.017 0.117 0.624
Ba 0.014 0.371 0.886
Ba 0.364 0.441 0.634
Ba 0.360 0.687 0.889
Ba 0.669 0.786 0.640
O 0.018 0.373 0.382
O 0.678 0.781 0.142
O 0.857 0.194 0.376
O 0.856 0.958 0.119
O 0.855 0.700 0.373
O 0.520 0.108 0.134
O 0.349 0.692 0.374
O 0.024 0.117 0.131
O 0.064 0.567 0.607
O 0.318 0.400 0.131
O 0.196 0.033 0.378
O 0.827 0.468 0.119
O 0.694 0.027 0.380
O 0.498 0.354 0.893
O 0.528 0.866 0.379
O 0.494 0.568 0.153
O 0.203 0.513 0.374
O 0.184 0.766 0.135
O 0.014 0.877 0.880
O 0.533 0.323 0.416
O 0.838 0.717 0.897
O 0.849 0.460 0.624
O 0.862 0.201 0.871
O 0.483 0.648 0.617
O 0.277 0.228 0.989
O 0.959 0.671 0.650
O 0.193 0.023 0.892
O 0.160 0.801 0.632
O 0.163 0.555 0.876
O 0.818 0.987 0.632
O 0.679 0.517 0.860
O 0.358 0.954 0.644
O 0.679 0.311 0.646
O 0.468 0.122 0.712
O 0.527 0.824 0.914
O 0.182 0.265 0.639
The shared sites:
1 0.677 0.899 0.262
2 0.016 0.989 0.995
3 0.015 0.231 0.256
4 0.367 0.306 0.015
5 0.337 0.580 0.258
6 0.692 0.673 0.011
7 0.709 0.399 0.752
8 0.005 0.488 0.493
9 0.022 0.750 0.769
10 0.347 0.824 0.515
11 0.333 0.080 0.757
12 0.698 0.145 0.489

Each line gives the elements on the shared sites in that order, the space group before relaxing if it isn't P1, the number of arrangements that symmetry makes the same as this one, the relaxed volume in Å³/atom, and the energy in meV per atom above the lowest state of Ba12Zr2Ti2Si3Ge3Pb2O36 that the search found. These are the 100 lowest of the 876, in no order.

Zr Zr Pb Si Si Si Ge Ti Ti Ge Pb Ge, ×1, 14.73, +25.3
Zr Ti Pb Si Ge Si Ge Zr Ti Pb Si Ge, ×1, 14.58, +23.4
Zr Zr Pb Pb Ge Ge Ge Ti Ti Si Si Si, ×1, 14.70, +24.4
Zr Ti Pb Si Si Pb Ge Ti Ge Zr Ge Si, ×1, 14.44, +36.0
Zr Zr Pb Si Ge Ti Si Ti Ge Pb Ge Si, ×1, 14.73, +36.1
Zr Zr Pb Si Si Ti Ge Ti Ge Pb Ge Si, ×1, 14.63, +37.0
Zr Zr Pb Pb Si Si Ge Ti Ti Si Ge Ge, ×1, 14.60, +30.4
Zr Zr Pb Ti Ge Si Ge Si Ti Pb Si Ge, ×1, 14.70, +37.2
Zr Pb Pb Si Ge Si Ge Ti Ti Zr Si Ge, ×1, 14.60, +22.2
Zr Zr Pb Si Ge Si Si Ti Ti Ge Pb Ge, ×1, 14.74, +26.6
Zr Zr Pb Si Ge Si Ge Ti Pb Ti Si Ge, ×1, 14.70, +35.1
Zr Si Si Ge Ti Ge Ge Zr Ti Pb Si Pb, ×1, 14.73, +35.2
Zr Ti Pb Ge Ge Ge Si Zr Ti Pb Si Si, ×1, 14.66, +30.0
Zr Zr Pb Ge Ge Ti Si Ti Ge Pb Si Si, ×1, 14.73, +37.2
Zr Pb Pb Ge Si Si Ge Zr Ti Ti Si Ge, ×1, 14.83, +31.1
Zr Pb Pb Si Zr Ge Si Ti Ti Ge Si Ge, ×1, 14.72, +24.2
Zr Ti Pb Si Si Si Ge Zr Ti Ge Pb Ge, ×1, 14.67, +29.0
Zr Zr Pb Si Ge Si Ge Ti Ti Pb Si Ge, ×1, 14.57, +17.6
Zr Zr Pb Si Ge Ge Si Ti Ti Pb Ge Si, ×1, 14.70, +21.4
Zr Zr Pb Si Si Ge Ge Ti Ti Pb Ge Si, ×1, 14.60, +21.0
Zr Ge Pb Si Ge Si Zr Ti Ti Pb Si Ge, ×1, 14.39, +36.6
Zr Pb Pb Si Si Si Ge Zr Ti Ge Ti Ge, ×1, 14.91, +31.4
Zr Ti Pb Si Ge Si Si Zr Ti Ge Pb Ge, ×1, 14.69, +30.2
Zr Zr Pb Ge Si Si Si Ti Ti Pb Ge Ge, ×1, 14.67, +23.8
Zr Zr Pb Ge Si Ge Ge Ti Ti Pb Si Si, ×1, 14.62, +23.3
Ti Zr Pb Si Ge Si Ge Zr Ti Ge Pb Si, ×1, 14.75, +37.1
Zr Zr Pb Ge Ge Ge Si Ti Ti Pb Si Si, ×1, 14.70, +23.1
Zr Zr Pb Si Ge Si Ge Ti Ti Si Pb Ge, ×1, 14.79, +29.4
Zr Zr Pb Ge Si Ti Ge Ge Ti Pb Si Si, ×1, 14.77, +35.9
Zr Zr Pb Ge Ge Si Si Ti Ti Pb Si Ge, ×1, 14.68, +22.0
Pb Zr Ti Si Zr Ge Ge Pb Si Ti Ge Si, ×1, 14.26, +29.7
Zr Zr Pb Ge Si Ge Si Ti Ti Pb Ge Si, ×1, 14.71, +25.4
Zr Zr Pb Ge Si Si Ge Ti Ti Pb Si Ge, ×1, 14.59, +21.6
Zr Zr Pb Ge Ge Ti Si Ge Ti Pb Si Si, ×1, 14.84, +37.3
Zr Zr Pb Si Si Si Ge Ti Ti Pb Ge Ge, ×1, 14.59, +18.6
Pb Zr Pb Si Ge Si Ge Ti Ti Zr Si Ge, ×1, 14.59, +23.1
Pb Zr Zr Si Si Ti Ge Pb Ge Ti Ge Si, ×1, 14.18, +21.9
Zr Zr Pb Ge Si Ge Ge Ti Ti Si Pb Si, ×1, 14.77, +25.5
Zr Zr Pb Si Ge Ge Ge Ti Ti Pb Si Si, ×1, 14.59, +19.0
Zr Zr Pb Si Ge Si Si Ti Ti Pb Ge Ge, ×1, 14.66, +19.7
Zr Pb Pb Ge Si Si Ge Ti Ti Zr Si Ge, ×1, 14.61, +26.3
Zr Zr Pb Ge Si Si Si Ti Ti Ge Pb Ge, ×1, 14.73, +23.5
Zr Ti Pb Ge Ge Si Si Zr Ti Pb Si Ge, ×1, 14.68, +26.3
Zr Zr Pb Ge Pb Ti Si Ge Ti Si Si Ge, ×1, 14.65, +33.3
Zr Pb Pb Ge Si Si Si Zr Ti Ti Ge Ge, ×1, 14.88, +28.7
Ti Zr Pb Si Ge Si Ge Ti Zr Pb Si Ge, ×1, 14.59, +36.4
Ti Zr Pb Si Ge Si Ge Zr Ti Pb Ge Si, ×1, 14.54, +31.0
Zr Ti Pb Ge Si Si Ge Zr Ti Pb Si Ge, ×1, 14.60, +25.5
Zr Ti Pb Si Si Si Ge Zr Ti Pb Ge Ge, ×1, 14.58, +22.6
Zr Pb Pb Si Ge Si Ge Zr Ti Ti Si Ge, ×1, 14.57, +30.8
Ti Zr Pb Ge Ge Si Ge Zr Ti Pb Si Si, ×1, 14.51, +32.7
Zr Zr Pb Si Ge Ti Ge Ti Ge Pb Si Si, ×1, 14.63, +33.5
Zr Ti Pb Ge Ge Ge Si Zr Ti Si Pb Si, ×1, 14.74, +29.8
Zr Pb Zr Ti Pb Ge Si Ti Si Ge Ge Si, ×1, 14.34, +35.8
Zr Pb Pb Ge Si Si Ge Zr Ti Ge Si Ti, ×1, 14.93, +35.2
Zr Zr Pb Si Si Ti Ge Ge Ti Pb Si Ge, ×1, 14.73, +33.0
Zr Zr Pb Ge Ge Si Ge Ti Ti Si Pb Si, ×1, 14.79, +28.2
Pb Ti Pb Si Ge Si Zr Ge Ti Zr Si Ge, ×1, 14.34, +36.6
Zr Zr Pb Si Si Ge Si Ti Ti Pb Ge Ge, ×1, 14.67, +21.1
Zr Zr Pb Ge Ti Si Si Ge Ti Pb Si Ge, ×1, 14.67, +32.7
Zr Zr Pb Si Ge Ti Si Ge Ti Pb Si Ge, ×1, 14.82, +34.7
Zr Zr Pb Ge Si Si Ge Ti Ti Pb Ge Si, ×1, 14.63, +22.7
Zr Pb Pb Si Si Ti Ge Zr Ti Ge Si Ge, ×1, 14.95, +36.2
Zr Zr Pb Si Ge Ge Si Ti Ti Si Pb Ge, ×1, 14.78, +27.9
Zr Pb Pb Si Si Si Ge Zr Ti Ge Ge Ti, ×1, 14.92, +33.1
Zr Zr Pb Si Si Si Ge Pb Ti Ti Ge Ge, ×1, 14.70, +29.4
Zr Zr Pb Ge Ge Si Si Ti Ti Pb Ge Si, ×1, 14.71, +22.7
Zr Zr Pb Si Pb Si Ge Ge Ti Ti Si Ge, ×1, 14.39, +35.7
Ti Zr Pb Si Pb Si Ge Zr Ti Ge Ge Si, ×1, 14.76, +36.6
Zr Zr Pb Si Ge Si Ge Ti Ge Pb Si Ti, ×1, 14.62, +34.2
Zr Pb Pb Ti Ge Si Ge Ge Ti Zr Si Si, ×1, 14.72, +36.2
Zr Pb Pb Ge Ge Si Si Ti Ti Zr Ge Si, ×1, 14.69, +30.9
Zr Ti Pb Si Ge Pb Ti Ge Ge Zr Si Si, ×1, 14.35, +35.5
Zr Zr Pb Si Ge Si Ti Ti Ge Pb Si Ge, ×1, 14.30, +35.4
Ti Zr Pb Si Ge Si Ge Zr Ti Pb Si Ge, ×1, 14.48, +29.3
Zr Ti Pb Si Ge Ge Si Zr Ti Si Pb Ge, ×1, 14.73, +31.7
Zr Zr Pb Si Ge Ti Ge Si Ti Pb Si Ge, ×1, 14.78, +36.8
Zr Pb Pb Ge Si Si Ge Ti Ti Zr Ge Si, ×1, 14.65, +26.3
Zr Zr Pb Si Ti Si Ge Ti Ge Pb Si Ge, ×1, 14.58, +32.0
Zr Zr Pb Si Si Si Ge Ti Ti Ge Ge Pb, ×1, 14.53, +34.5
Zr Ti Pb Si Ti Ge Ge Pb Si Zr Ge Si, ×1, 14.71, +36.1
Zr Zr Pb Ti Ge Si Ge Ti Ge Pb Si Si, ×1, 14.50, +37.3
Zr Pb Pb Ge Ge Si Ge Ti Ti Zr Si Si, ×1, 14.63, +24.5
Pb Ge Si Si Ti Ge Ge Zr Zr Pb Si Ti, ×1, 14.76, +37.8, left the framework
Ti Zr Ti Si Pb Ge Ge Pb Si Zr Ge Si, ×1, 14.50, +37.2, left the framework
Zr Ti Pb Si Ge Si Ge Ti Zr Pb Si Ge, ×1, 14.58, +30.9
Zr Zr Pb Si Si Ti Ge Ti Ge Pb Si Ge, ×1, 14.64, +36.1
Zr Zr Pb Si Ge Ti Si Ti Ge Pb Si Ge, ×1, 14.72, +35.5
Zr Zr Pb Ge Ge Si Ge Ti Ti Pb Si Si, ×1, 14.61, +20.5
Zr Zr Pb Si Ge Si Ti Ge Ti Pb Si Ge, ×1, 14.38, +30.2
Zr Zr Pb Si Pb Si Ge Ti Ti Ge Si Ge, ×1, 14.75, +22.5
Zr Zr Pb Si Ti Si Ge Ge Ti Pb Si Ge, ×1, 14.61, +29.0
Zr Zr Pb Si Ge Si Ge Pb Ti Ti Si Ge, ×1, 14.52, +30.4
Zr Zr Pb Si Ge Si Pb Ti Ti Ge Si Ge, ×1, 14.38, +33.9
Zr Zr Pb Ge Ti Ge Si Ge Ti Pb Si Si, ×1, 14.68, +33.5
Zr Zr Pb Si Si Ge Ge Ti Ti Pb Si Ge, ×1, 14.59, +19.6
Zr Zr Pb Si Ge Ge Si Ti Ti Pb Si Ge, ×1, 14.67, +20.2
Zr Zr Pb Si Si Ti Si Ge Ti Pb Ge Ge, ×1, 14.81, +36.9
Zr Zr Pb Si Ge Si Ge Ti Ti Pb Ge Si, ×1, 14.60, +19.8
Zr Zr Pb Si Ge Si Ge Ge Ti Pb Si Ti, ×1, 14.62, +31.1

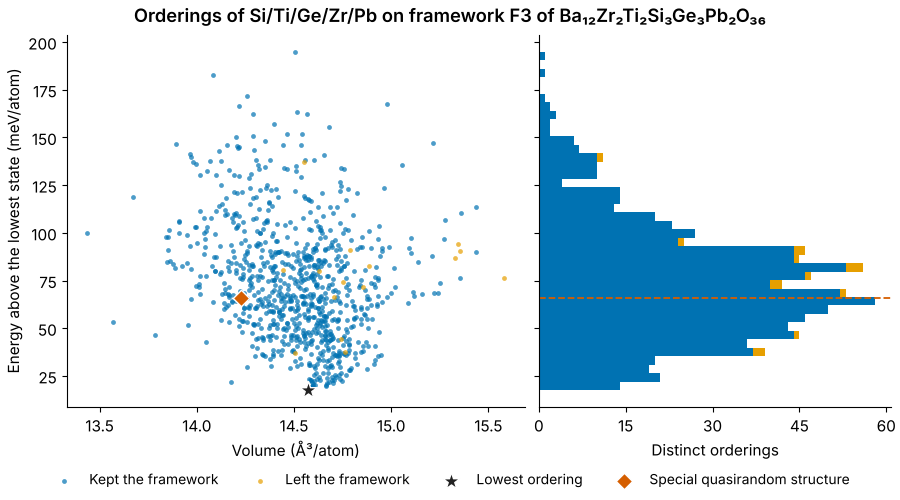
A sample of 876 orderings of Si/Ti/Ge/Zr/Pb in the 60-atom cell of framework F3, weighted towards low energies, lies from +17.6 to +194.9 meV/atom once relaxed. The special quasirandom structure lies at +65.8. In 15 the atoms left the framework.
